# Molecular dynamics: survival, melting and thermal motion: Lu9Nb2Tl, polymorph F3 (part 2 of 2)

Calculated in a learned interatomic potential, except where DFT or a functional is named.

Lu9Nb2Tl is treated as an alloy, with no charges.

## Ordering F3-153

### The box

Relaxed again in the learned potential, the cell has 48 atoms, with a = 4.782, b = 4.789 and c = 54.874 Å, α = 90.0°, β = 90.0° and γ = 90.0°. Its volume is 26.181 Å³ per atom, 0.4% less than in r²SCAN+rVV10. This is the smallest cell with its shortest edges, and all directions below refer to it.

| Atom | Element | x | y | z |
| --- | --- | --- | --- | --- |
| 1 | Lu | 0.5000 | 0.5000 | 0.7876 |
| 2 | Lu | 0.0000 | 0.5000 | 0.9244 |
| 3 | Tl | 0.0000 | 0.5000 | 0.3867 |
| 4 | Lu | 0.5000 | 0.5000 | 0.0811 |
| 5 | Lu | 0.0000 | 0.5000 | 0.8329 |
| 6 | Nb | 0.5000 | 0.5000 | 0.9608 |
| 7 | Nb | 0.5000 | 0.5000 | 0.0181 |
| 8 | Tl | 0.0000 | 0.5000 | 0.1245 |
| 9 | Lu | 0.5000 | 0.5000 | 0.8774 |
| 10 | Nb | 0.0000 | 0.5000 | 0.9880 |
| 11 | Nb | 0.0000 | 0.5000 | 0.0446 |
| 12 | Lu | 0.0000 | 0.5000 | 0.7428 |
| 13 | Lu | 0.5000 | 0.5000 | 0.1671 |
| 14 | Lu | 0.0000 | 0.5000 | 0.2982 |
| 15 | Lu | 0.5000 | 0.5000 | 0.5204 |
| 16 | Tl | 0.0000 | 0.5000 | 0.6540 |
| 17 | Lu | 0.0000 | 0.5000 | 0.2129 |
| 18 | Lu | 0.5000 | 0.5000 | 0.4301 |
| 19 | Lu | 0.0000 | 0.5000 | 0.5651 |
| 20 | Lu | 0.5000 | 0.5000 | 0.6974 |
| 21 | Tl | 0.5000 | 0.5000 | 0.2555 |
| 22 | Lu | 0.0000 | 0.5000 | 0.4756 |
| 23 | Lu | 0.5000 | 0.5000 | 0.6106 |
| 24 | Lu | 0.5000 | 0.5000 | 0.3440 |
| 25 | Lu | 0.0000 | 0.0000 | 0.7876 |
| 26 | Lu | 0.5000 | 0.0000 | 0.9244 |
| 27 | Lu | 0.5000 | 0.0000 | 0.3866 |
| 28 | Lu | 0.0000 | 0.0000 | 0.0810 |
| 29 | Lu | 0.5000 | 0.0000 | 0.8330 |
| 30 | Nb | 0.0000 | 0.0000 | 0.9608 |
| 31 | Nb | 0.0000 | 0.0000 | 0.0181 |
| 32 | Lu | 0.5000 | 0.0000 | 0.1248 |
| 33 | Lu | 0.0000 | 0.0000 | 0.8774 |
| 34 | Nb | 0.5000 | 0.0000 | 0.9879 |
| 35 | Nb | 0.5000 | 0.0000 | 0.0461 |
| 36 | Lu | 0.5000 | 0.0000 | 0.7415 |
| 37 | Lu | 0.0000 | 0.0000 | 0.1688 |
| 38 | Lu | 0.5000 | 0.0000 | 0.3000 |
| 39 | Lu | 0.0000 | 0.0000 | 0.5204 |
| 40 | Lu | 0.5000 | 0.0000 | 0.6540 |
| 41 | Lu | 0.5000 | 0.0000 | 0.2110 |
| 42 | Lu | 0.0000 | 0.0000 | 0.4302 |
| 43 | Lu | 0.5000 | 0.0000 | 0.5666 |
| 44 | Lu | 0.0000 | 0.0000 | 0.6974 |
| 45 | Lu | 0.0000 | 0.0000 | 0.2555 |
| 46 | Lu | 0.5000 | 0.0000 | 0.4741 |
| 47 | Lu | 0.0000 | 0.0000 | 0.6106 |
| 48 | Lu | 0.0000 | 0.0000 | 0.3423 |

It was repeated 3×3×1 times, which gives 432 atoms and a box 14.3 Å wide at its narrowest. The time step was 3 fs, set by the lightest atom.

### Heating until it flows

Three independent runs began at 100 K and were heated at 20 K/ps at zero pressure, with the cell free to change size and shape. The first run's table has every element. Each row is a mean over 2 ps. An element's order is the projection of its 20 strongest Bragg amplitudes on those of the crystal at rest, Re Σ F(hkl) F₀(hkl)* / Σ |F₀(hkl)|². Vibration lowers it gently, and melting takes it to 0. Its move is the mean squared shift, in Å², of its atoms' mean positions since two rows before. The order counts as lost from where its mean over the atoms stays under 0.25, which sliding layers or turning groups can bring about too. The box flows from where every element's move stays over 1.5 Å².

| T (K) | Enthalpy (meV/atom) | V (Å³/atom) | Lu order | Tl order | Nb order | Mean order | Lu move | Tl move | Nb move |
| --- | --- | --- | --- | --- | --- | --- | --- | --- | --- |
| 120 | 0.0 | 26.291 | 0.98 | 0.99 | 0.99 | 0.98 | 0.00 | 0.00 | 0.00 |
| 160 | 9.2 | 26.345 | 0.97 | 0.99 | 0.99 | 0.98 | 0.00 | 0.00 | 0.00 |
| 199 | 19.4 | 26.332 | 0.97 | 0.99 | 0.98 | 0.97 | 0.00 | 0.00 | 0.00 |
| 239 | 31.0 | 26.382 | 0.96 | 0.98 | 0.98 | 0.96 | 0.00 | 0.00 | 0.00 |
| 279 | 42.0 | 26.448 | 0.94 | 0.98 | 0.97 | 0.95 | 0.00 | 0.00 | 0.00 |
| 319 | 51.3 | 26.427 | 0.94 | 0.98 | 0.97 | 0.95 | 0.01 | 0.01 | 0.00 |
| 358 | 60.6 | 26.474 | 0.93 | 0.98 | 0.96 | 0.94 | 0.00 | 0.00 | 0.00 |
| 398 | 71.0 | 26.498 | 0.93 | 0.98 | 0.97 | 0.94 | 0.01 | 0.01 | 0.00 |
| 438 | 82.7 | 26.576 | 0.92 | 0.97 | 0.96 | 0.93 | 0.00 | 0.00 | 0.00 |
| 478 | 93.0 | 26.579 | 0.92 | 0.97 | 0.95 | 0.93 | 0.00 | 0.00 | 0.00 |
| 518 | 106.8 | 26.609 | 0.91 | 0.97 | 0.95 | 0.92 | 0.01 | 0.01 | 0.01 |
| 557 | 118.5 | 26.753 | 0.89 | 0.97 | 0.94 | 0.91 | 0.00 | 0.01 | 0.00 |
| 597 | 123.6 | 26.708 | 0.89 | 0.97 | 0.95 | 0.91 | 0.01 | 0.01 | 0.02 |
| 637 | 137.0 | 26.728 | 0.88 | 0.96 | 0.94 | 0.90 | 0.01 | 0.01 | 0.01 |
| 677 | 145.3 | 26.778 | 0.88 | 0.96 | 0.94 | 0.90 | 0.01 | 0.01 | 0.01 |
| 716 | 160.7 | 26.864 | 0.87 | 0.96 | 0.95 | 0.89 | 0.01 | 0.01 | 0.01 |
| 756 | 168.1 | 26.863 | 0.87 | 0.95 | 0.93 | 0.89 | 0.00 | 0.00 | 0.00 |
| 796 | 177.6 | 26.895 | 0.87 | 0.95 | 0.92 | 0.88 | 0.01 | 0.01 | 0.01 |
| 836 | 184.5 | 26.904 | 0.86 | 0.96 | 0.93 | 0.88 | 0.01 | 0.02 | 0.01 |
| 876 | 203.3 | 27.027 | 0.85 | 0.95 | 0.93 | 0.87 | 0.01 | 0.01 | 0.00 |
| 915 | 211.4 | 26.906 | 0.84 | 0.95 | 0.93 | 0.87 | 0.01 | 0.01 | 0.01 |
| 955 | 218.6 | 27.026 | 0.82 | 0.95 | 0.93 | 0.85 | 0.01 | 0.01 | 0.01 |
| 995 | 236.3 | 27.112 | 0.82 | 0.94 | 0.91 | 0.84 | 0.01 | 0.02 | 0.00 |
| 1035 | 244.7 | 27.232 | 0.82 | 0.94 | 0.92 | 0.85 | 0.01 | 0.01 | 0.00 |
| 1074 | 255.6 | 27.186 | 0.80 | 0.94 | 0.90 | 0.83 | 0.01 | 0.01 | 0.01 |
| 1114 | 278.2 | 27.334 | 0.78 | 0.92 | 0.89 | 0.81 | 0.02 | 0.02 | 0.01 |
| 1154 | 278.7 | 27.207 | 0.78 | 0.92 | 0.91 | 0.81 | 0.02 | 0.02 | 0.01 |
| 1194 | 295.0 | 27.246 | 0.76 | 0.92 | 0.89 | 0.80 | 0.02 | 0.02 | 0.01 |
| 1234 | 304.3 | 27.391 | 0.73 | 0.92 | 0.89 | 0.77 | 0.02 | 0.01 | 0.01 |
| 1273 | 313.8 | 27.410 | 0.75 | 0.92 | 0.87 | 0.78 | 0.02 | 0.02 | 0.01 |
| 1313 | 329.3 | 27.470 | 0.72 | 0.91 | 0.87 | 0.76 | 0.03 | 0.03 | 0.01 |
| 1353 | 340.6 | 27.456 | 0.72 | 0.92 | 0.88 | 0.76 | 0.02 | 0.01 | 0.00 |
| 1393 | 350.6 | 27.604 | 0.72 | 0.92 | 0.89 | 0.76 | 0.03 | 0.02 | 0.01 |
| 1433 | 353.5 | 27.437 | 0.72 | 0.92 | 0.88 | 0.76 | 0.03 | 0.01 | 0.00 |
| 1472 | 374.9 | 27.732 | 0.69 | 0.91 | 0.88 | 0.74 | 0.05 | 0.03 | 0.01 |
| 1512 | 401.8 | 27.856 | 0.67 | 0.90 | 0.87 | 0.72 | 0.03 | 0.02 | 0.00 |
| 1552 | 416.6 | 28.014 | 0.66 | 0.89 | 0.87 | 0.71 | 0.03 | 0.03 | 0.01 |
| 1592 | 412.0 | 27.774 | 0.70 | 0.89 | 0.88 | 0.75 | 0.03 | 0.02 | 0.01 |
| 1631 | 414.1 | 27.851 | 0.69 | 0.89 | 0.87 | 0.73 | 0.04 | 0.03 | 0.01 |
| 1671 | 442.9 | 28.139 | 0.63 | 0.89 | 0.87 | 0.69 | 0.05 | 0.03 | 0.01 |
| 1711 | 469.1 | 28.334 | 0.53 | 0.86 | 0.84 | 0.61 | 0.11 | 0.06 | 0.02 |
| 1751 | 462.7 | 28.302 | 0.50 | 0.85 | 0.85 | 0.59 | 0.10 | 0.06 | 0.01 |
| 1791 | 468.1 | 28.081 | 0.50 | 0.85 | 0.86 | 0.59 | 0.20 | 0.06 | 0.01 |
| 1830 | 495.9 | 28.256 | 0.46 | 0.83 | 0.84 | 0.55 | 0.35 | 0.19 | 0.03 |
| 1870 | 499.1 | 28.306 | 0.44 | 0.83 | 0.81 | 0.54 | 0.27 | 0.16 | 0.03 |
| 1910 | 526.0 | 28.436 | 0.46 | 0.81 | 0.77 | 0.54 | 0.30 | 0.40 | 0.04 |
| 1950 | 513.1 | 28.099 | 0.52 | 0.82 | 0.82 | 0.59 | 0.41 | 0.42 | 0.07 |
| 1989 | 532.1 | 28.254 | 0.43 | 0.78 | 0.82 | 0.53 | 0.42 | 0.27 | 0.02 |
| 2029 | 550.9 | 28.611 | 0.42 | 0.81 | 0.81 | 0.52 | 0.27 | 0.10 | 0.02 |
| 2069 | 569.7 | 28.678 | 0.35 | 0.73 | 0.79 | 0.46 | 0.64 | 0.41 | 0.02 |
| 2109 | 584.8 | 28.791 | 0.29 | 0.65 | 0.79 | 0.40 | 0.93 | 1.57 | 0.04 |
| 2149 | 617.2 | 28.995 | 0.26 | 0.63 | 0.75 | 0.37 | 1.24 | 3.18 | 0.05 |
| 2188 | 623.2 | 29.134 | 0.24 | 0.62 | 0.79 | 0.36 | 1.22 | 2.50 | 0.05 |
| 2228 | 665.9 | 29.335 | 0.11 | 0.33 | 0.69 | 0.23 | 2.32 | 2.41 | 0.03 |
| 2268 | 724.1 | 29.701 | 0.05 | 0.15 | 0.73 | 0.17 | 4.35 | 6.15 | 0.16 |
| 2308 | 761.0 | 29.889 | 0.02 | 0.06 | 0.49 | 0.10 | 5.67 | 10.46 | 0.85 |
| 2347 | 779.3 | 30.033 | 0.00 | 0.04 | 0.15 | 0.03 | 8.04 | 13.87 | 3.52 |
| 2387 | 806.3 | 30.283 | 0.00 | 0.00 | 0.12 | 0.02 | 10.29 | 11.57 | 5.41 |
| 2427 | 815.3 | 30.411 | 0.00 | -0.02 | 0.13 | 0.02 | 10.89 | 14.00 | 5.59 |
| 2467 | 827.0 | 30.159 | -0.01 | 0.01 | 0.18 | 0.02 | 10.60 | 13.52 | 4.54 |
| 2507 | 835.2 | 30.109 | 0.00 | 0.03 | 0.20 | 0.03 | 10.93 | 14.60 | 4.78 |

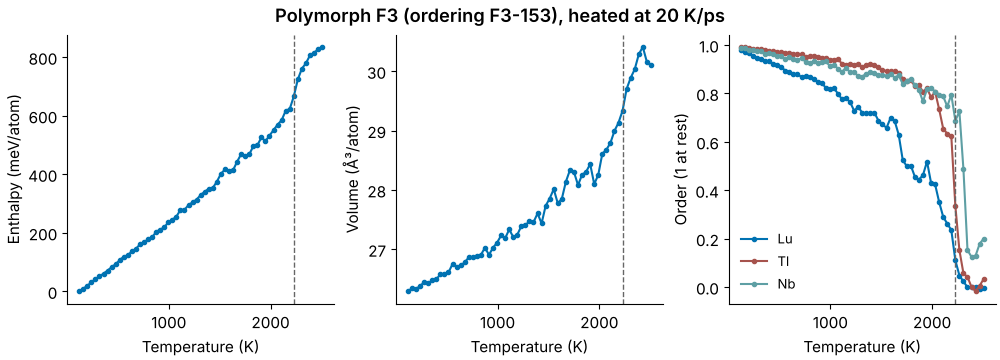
The enthalpy (from the first point), volume and each element's order as polymorph F3 (ordering F3-153) is heated at 20 K/ps in the learned potential. The dashed line, at 2228 K, is where the order's mean over the atoms falls under 0.25 for good.

Heated at 20 K/ps, the crystal lost its order at about 2228 K, and all its atoms flowed from about 2347 K. A perfect crystal with no surface superheats at this rate, so it would melt below where it flowed.

Another run, with the order's mean over the atoms, and the least move among the elements:

| T (K) | Enthalpy (meV/atom) | V (Å³/atom) | Mean order | Move |
| --- | --- | --- | --- | --- |
| 120 | 0.0 | 26.272 | 0.98 | 0.00 |
| 160 | 9.1 | 26.322 | 0.97 | 0.00 |
| 199 | 19.3 | 26.322 | 0.97 | 0.00 |
| 239 | 30.9 | 26.402 | 0.96 | 0.00 |
| 279 | 40.0 | 26.364 | 0.95 | 0.00 |
| 319 | 51.7 | 26.419 | 0.94 | 0.01 |
| 358 | 62.3 | 26.475 | 0.93 | 0.00 |
| 398 | 70.2 | 26.485 | 0.93 | 0.01 |
| 438 | 80.8 | 26.613 | 0.93 | 0.01 |
| 478 | 91.5 | 26.636 | 0.91 | 0.00 |
| 518 | 103.2 | 26.597 | 0.91 | 0.01 |
| 557 | 111.6 | 26.685 | 0.91 | 0.00 |
| 597 | 120.8 | 26.668 | 0.90 | 0.01 |
| 637 | 138.9 | 26.751 | 0.90 | 0.01 |
| 677 | 147.0 | 26.738 | 0.90 | 0.01 |
| 716 | 156.0 | 26.771 | 0.89 | 0.01 |
| 756 | 171.6 | 26.876 | 0.88 | 0.00 |
| 796 | 177.1 | 26.853 | 0.88 | 0.01 |
| 836 | 193.2 | 27.006 | 0.88 | 0.01 |
| 876 | 201.6 | 26.959 | 0.85 | 0.00 |
| 915 | 215.3 | 27.027 | 0.85 | 0.02 |
| 955 | 226.7 | 27.215 | 0.84 | 0.01 |
| 995 | 245.6 | 27.121 | 0.82 | 0.01 |
| 1035 | 253.0 | 27.184 | 0.83 | 0.01 |
| 1074 | 253.4 | 27.292 | 0.83 | 0.00 |
| 1114 | 262.2 | 27.186 | 0.82 | 0.00 |
| 1154 | 281.9 | 27.246 | 0.82 | 0.00 |
| 1194 | 297.7 | 27.372 | 0.79 | 0.01 |
| 1234 | 301.4 | 27.214 | 0.79 | 0.00 |
| 1273 | 309.3 | 27.376 | 0.77 | 0.01 |
| 1313 | 332.3 | 27.531 | 0.75 | 0.03 |
| 1353 | 343.9 | 27.532 | 0.74 | 0.01 |
| 1393 | 353.7 | 27.646 | 0.72 | 0.00 |
| 1433 | 360.6 | 27.490 | 0.74 | 0.00 |
| 1472 | 377.1 | 27.682 | 0.68 | 0.01 |
| 1512 | 396.6 | 27.707 | 0.69 | 0.01 |
| 1552 | 406.7 | 27.778 | 0.65 | 0.01 |
| 1592 | 417.6 | 28.024 | 0.63 | 0.02 |
| 1631 | 437.8 | 28.103 | 0.57 | 0.01 |
| 1671 | 426.8 | 27.863 | 0.64 | 0.01 |
| 1711 | 465.7 | 28.234 | 0.59 | 0.01 |
| 1751 | 490.9 | 28.445 | 0.55 | 0.01 |
| 1791 | 478.2 | 28.346 | 0.55 | 0.01 |
| 1830 | 498.3 | 28.359 | 0.43 | 0.23 |
| 1870 | 528.2 | 28.497 | 0.31 | 0.40 |
| 1910 | 540.2 | 28.630 | 0.32 | 0.05 |
| 1950 | 558.0 | 28.474 | 0.30 | 0.04 |
| 1989 | 566.8 | 28.741 | 0.26 | 0.05 |
| 2029 | 608.5 | 28.987 | 0.25 | 0.05 |
| 2069 | 638.5 | 29.230 | 0.22 | 0.05 |
| 2109 | 661.8 | 29.315 | 0.16 | 0.05 |
| 2149 | 651.8 | 29.450 | 0.15 | 0.03 |
| 2188 | 677.6 | 29.470 | 0.12 | 0.04 |
| 2228 | 696.8 | 29.633 | 0.17 | 0.04 |
| 2268 | 714.8 | 29.608 | 0.16 | 0.23 |
| 2308 | 773.1 | 29.853 | 0.06 | 2.40 |
| 2347 | 811.5 | 30.177 | 0.03 | 7.02 |
| 2387 | 813.1 | 29.874 | 0.02 | 8.04 |
| 2427 | 837.6 | 30.157 | 0.03 | 9.75 |
| 2467 | 808.2 | 30.162 | 0.02 | 9.15 |
| 2507 | 851.6 | 30.083 | 0.02 | 9.88 |

Another run, with the order's mean over the atoms, and the least move among the elements:

| T (K) | Enthalpy (meV/atom) | V (Å³/atom) | Mean order | Move |
| --- | --- | --- | --- | --- |
| 120 | 0.0 | 26.274 | 0.98 | 0.00 |
| 160 | 9.6 | 26.278 | 0.98 | 0.00 |
| 199 | 22.6 | 26.390 | 0.97 | 0.00 |
| 239 | 31.1 | 26.359 | 0.97 | 0.00 |
| 279 | 40.0 | 26.436 | 0.96 | 0.00 |
| 319 | 51.5 | 26.464 | 0.96 | 0.00 |
| 358 | 60.2 | 26.431 | 0.95 | 0.00 |
| 398 | 73.3 | 26.517 | 0.94 | 0.00 |
| 438 | 81.9 | 26.556 | 0.94 | 0.00 |
| 478 | 91.6 | 26.605 | 0.93 | 0.00 |
| 518 | 106.3 | 26.625 | 0.92 | 0.01 |
| 557 | 117.8 | 26.655 | 0.92 | 0.00 |
| 597 | 131.3 | 26.746 | 0.91 | 0.01 |
| 637 | 136.8 | 26.698 | 0.91 | 0.00 |
| 677 | 145.1 | 26.748 | 0.90 | 0.00 |
| 716 | 157.0 | 26.834 | 0.90 | 0.00 |
| 756 | 170.5 | 26.908 | 0.89 | 0.00 |
| 796 | 171.9 | 26.826 | 0.89 | 0.00 |
| 836 | 186.1 | 26.880 | 0.88 | 0.00 |
| 876 | 197.1 | 26.943 | 0.88 | 0.00 |
| 915 | 210.9 | 27.051 | 0.87 | 0.00 |
| 955 | 218.5 | 27.073 | 0.87 | 0.00 |
| 995 | 237.3 | 27.083 | 0.85 | 0.00 |
| 1035 | 249.4 | 27.203 | 0.84 | 0.00 |
| 1074 | 250.3 | 27.011 | 0.85 | 0.00 |
| 1114 | 260.8 | 27.295 | 0.84 | 0.00 |
| 1154 | 283.4 | 27.377 | 0.83 | 0.00 |
| 1194 | 302.5 | 27.518 | 0.81 | 0.00 |
| 1234 | 304.9 | 27.538 | 0.81 | 0.00 |
| 1273 | 315.9 | 27.401 | 0.82 | 0.01 |
| 1313 | 320.5 | 27.476 | 0.81 | 0.00 |
| 1353 | 321.0 | 27.392 | 0.81 | 0.00 |
| 1393 | 349.3 | 27.573 | 0.79 | 0.01 |
| 1433 | 353.7 | 27.454 | 0.78 | 0.01 |
| 1472 | 375.3 | 27.692 | 0.77 | 0.01 |
| 1512 | 378.0 | 27.700 | 0.73 | 0.00 |
| 1552 | 388.4 | 27.720 | 0.75 | 0.00 |
| 1592 | 407.0 | 27.730 | 0.74 | 0.00 |
| 1631 | 415.3 | 27.914 | 0.73 | 0.01 |
| 1671 | 430.9 | 27.958 | 0.70 | 0.01 |
| 1711 | 435.6 | 27.903 | 0.69 | 0.01 |
| 1751 | 466.2 | 28.013 | 0.68 | 0.00 |
| 1791 | 466.9 | 28.023 | 0.68 | 0.01 |
| 1830 | 470.7 | 28.110 | 0.68 | 0.01 |
| 1870 | 490.7 | 28.200 | 0.65 | 0.03 |
| 1910 | 503.0 | 28.288 | 0.65 | 0.00 |
| 1950 | 505.4 | 28.278 | 0.61 | 0.01 |
| 1989 | 530.5 | 28.443 | 0.56 | 0.01 |
| 2029 | 549.5 | 28.484 | 0.48 | 0.03 |
| 2069 | 563.6 | 28.724 | 0.45 | 0.04 |
| 2109 | 581.5 | 28.820 | 0.42 | 0.01 |
| 2149 | 624.4 | 28.919 | 0.32 | 0.02 |
| 2188 | 619.9 | 28.855 | 0.30 | 0.13 |
| 2228 | 673.1 | 29.290 | 0.25 | 0.04 |
| 2268 | 704.4 | 29.454 | 0.15 | 0.82 |
| 2308 | 757.1 | 30.035 | 0.12 | 1.15 |
| 2347 | 767.7 | 29.861 | 0.13 | 1.64 |
| 2387 | 791.2 | 30.164 | 0.09 | 1.45 |
| 2427 | 796.8 | 30.146 | 0.04 | 2.43 |
| 2467 | 814.7 | 30.294 | 0.02 | 7.11 |
| 2507 | 826.5 | 30.049 | 0.02 | 10.52 |
| 2546 | 838.6 | 30.341 | 0.02 | 8.30 |
| 2586 | 878.2 | 30.114 | 0.02 | 7.94 |

Read in the same way, the runs give:

| Run | Order lost (K) | Flows (K) |
| --- | --- | --- |
| 1 | 2228 | 2347 |
| 2 | 2069 | 2308 |
| 3 | 2228 | 2427 |

Over 3 independent heating runs the order was lost at 2175 ± 53 K. That error is the runs' scatter, and leaves out the potential's own. It is the standard error of the mean, or half the step between rows if that is larger.

### The crystal beside its own melt

A second copy of the box was melted, and cooled to 1630 K. That melt and the crystal were each followed there for 8 ps at zero pressure. The enthalpy is from the crystal at rest. Errors are from five blocks, and are doubled, since blocks so short are correlated.

|  | Enthalpy (meV/atom) | V (Å³/atom) |
| --- | --- | --- |
| Crystal | 459.1 ± 12.5 | 28.016 ± 0.100 |
| Melt | 581.7 ± 6.3 | 28.686 ± 0.124 |

So the heat of melting at that temperature is 581.7 − 459.1 = 123 ± 14 meV per atom, and the volume changes by 28.686/28.016 − 1 = 2%. A melt that is thick at that temperature may not have had time to settle, which those errors leave out.

A surface takes away the barrier to melting, so such a melt was stacked on a slab of the crystal 113.1 Å thick, cut across the c axis where that leaves the least dipole. That gave 1296 atoms, 172.3 Å long, with two interfaces of 213 Å². Copies settled for 4 ps at each temperature and then ran for 40 ps at zero pressure. Melting takes up heat and freezing gives it out, so the enthalpy shows which side grows. The table has it in meV per atom, from the mean of each run's first three values.

| Time (ps) | 1310 K | 1480 K | 1640 K | 1810 K | 1970 K | 2140 K |
| --- | --- | --- | --- | --- | --- | --- |
| 1 | 2.9 | 4.4 | 1.6 | 3.7 | -7.5 | -9.1 |
| 3 | 0.9 | 0.7 | 1.9 | -2.2 | 2.6 | -0.8 |
| 5 | -3.8 | -5.1 | -3.5 | -1.5 | 4.9 | 9.9 |
| 7 | -2.2 | 1.7 | -20.1 | 10.5 | 12.8 | 8.6 |
| 9 | -3.2 | 1.4 | -13.5 | 6.7 | 2.5 | 17.6 |
| 11 | 2.4 | 3.1 | -10.2 | 5.0 | 2.4 | 25.4 |
| 13 | 3.1 | 1.3 | 4.0 | 7.3 | 22.6 | 32.3 |
| 15 | -1.8 | -0.5 | 1.5 | 14.5 | 13.9 | 28.3 |
| 17 | -8.6 | -0.3 | -2.3 | 15.1 | 20.8 | 17.8 |
| 19 | -4.9 | -3.0 | -4.4 | 4.8 | 28.2 | 29.9 |
| 21 | -7.0 | 5.6 | -3.5 | 4.5 | 20.4 | 31.2 |
| 23 | -9.9 | 3.6 | 0.3 | 15.8 | 17.4 | 31.1 |
| 25 | -11.1 | 3.6 | -5.3 | 20.5 | 20.9 | 18.7 |
| 27 | -8.9 | 9.5 | -8.9 | 16.1 | 23.7 | 23.4 |
| 29 | -12.5 | 3.8 | -12.2 | 15.7 | 27.8 | 19.9 |
| 31 | -9.6 | 2.7 | -5.2 | 23.6 | 27.6 | 5.5 |
| 33 | -15.7 | 9.2 | -3.8 | 21.4 | 25.1 | 24.6 |
| 35 | -15.4 | 4.2 | -0.1 | 13.5 | 30.9 | 23.8 |
| 37 | -12.6 | 4.3 | 11.9 | 12.1 | 24.3 | 24.7 |
| 39 | -8.0 | 0.6 | 6.0 | 9.3 | 39.0 | 31.2 |

The mean of the last three values, over the heat of melting of 123 meV per atom, is the run's rise, which is about the share of the box that melted between those times. It misses what melted sooner, so it can be small in a hot run whose slab has gone. Its error is from the scatter between successive values, taken 1.6 times since they are correlated. The table also gives the share of each element's atoms in the slab that ended within 1.5 Å of where they began, and the share of the melt's atoms within 0.7 Å of the crystal's lattice, carried on beyond its faces, at the start and at the end. A run melts if its rise is over 6% and over twice its error. If instead no element kept 30% of its places, its slab counts as gone, by melting while it settled, provided that a colder run melted. Otherwise it has only left its places, as sliding would do too. It grows if half the melt ends on the lattice, or if the enthalpy fell by 6% and the share on the lattice rose by 10 points, since a cold melt also gives out heat by relaxing.

| T (K) | Rise (%) | Lu kept (%) | Tl kept (%) | Nb kept (%) | Melt on the lattice (%) | Verdict |
| --- | --- | --- | --- | --- | --- | --- |
| 1310 | -10 ± 3 | 98 | 100 | 100 | 4 to 2 | steady |
| 1480 | 2 ± 3 | 50 | 51 | 50 | 4 to 2 | steady |
| 1640 | 5 ± 5 | 0 | 0 | 0 | 5 to 4 | left its places |
| 1810 | 10 ± 4 | 32 | 29 | 50 | 3 to 4 | melts |
| 1970 | 26 ± 6 | 3 | 1 | 0 | 5 to 4 | melts |
| 2140 | 22 ± 6 | 0 | 1 | 0 | 4 to 2 | melts |

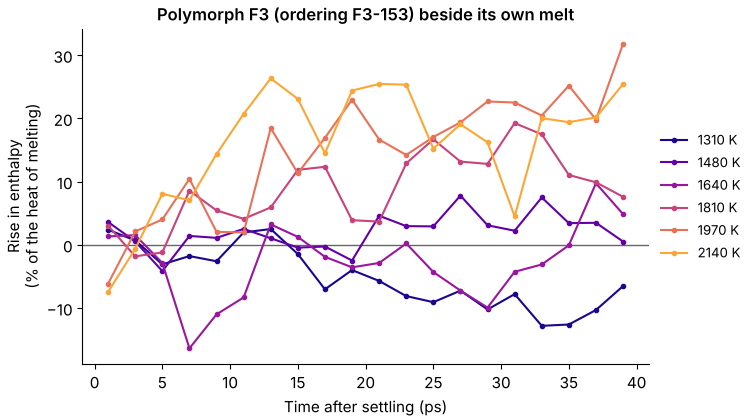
The enthalpy of a box of polymorph F3 (ordering F3-153) and its melt against time, at 6 temperatures, from each run's start and as a share of the heat of melting. A rising line is melting, and a falling one is growth or a relaxing melt. A level line is a slab that neither melts nor grows, or one that has already gone.

Beside its own melt it melted from 1810 K, and at 1640 K did not clearly melt in 40 ps. It was never seen to grow, so the melting point may be well below 1810 K, and below runs in which the slab stood. A complex crystal grows far more slowly than it melts, and a slab this thin can melt a little below the bulk. This is melting to a liquid of the same composition, and a real sample may first split into other compounds, which takes longer than any of these runs.

### Runs at fixed temperatures

Independent runs began from the crystal at rest. Each settled for 10 ps and was measured for 20 ps at zero pressure, and then ran for 20 ps in its mean cell with a weak thermostat, so that the vibrations are undisturbed. The temperatures were chosen from the runs above. The enthalpy is measured from the crystal at rest, and errors are from five blocks.

| T set (K) | T found (K) | Enthalpy (meV/atom) | V (Å³/atom) | a (Å) | b (Å) | c (Å) | α (°) | β (°) | γ (°) |
| --- | --- | --- | --- | --- | --- | --- | --- | --- | --- |
| 300 | 300 | 78.1 ± 0.4 | 26.449 ± 0.009 | 4.789 ± 0.003 | 4.800 ± 0.003 | 55.232 ± 0.048 | 89.93 ± 0.07 | 89.97 ± 0.04 | 89.90 ± 0.03 |
| 600 | 599 | 157.3 ± 2.2 | 26.707 ± 0.014 | 4.791 ± 0.005 | 4.813 ± 0.001 | 55.587 ± 0.046 | 89.93 ± 0.07 | 90.04 ± 0.02 | 90.03 ± 0.04 |
| 900 | 903 | 240.2 ± 2.2 | 27.026 ± 0.021 | 4.816 ± 0.002 | 4.815 ± 0.005 | 55.948 ± 0.036 | 89.98 ± 0.09 | 89.97 ± 0.08 | 90.12 ± 0.08 |
| 1200 | 1182 | 319.5 ± 2.0 | 27.318 ± 0.031 | 4.796 ± 0.005 | 4.843 ± 0.010 | 56.453 ± 0.081 | 89.84 ± 0.02 | 90.07 ± 0.09 | 89.97 ± 0.13 |
| 1500 | 1480 | 408.9 ± 1.1 | 27.704 ± 0.035 | 4.803 ± 0.012 | 4.835 ± 0.022 | 57.275 ± 0.143 | 89.85 ± 0.13 | 89.92 ± 0.06 | 89.96 ± 0.08 |

A run that is still changing shows a drift. These are successive tenths of each measured stretch, as the enthalpy in meV per atom and V in Å³ per atom.

| Tenth | 300 K | 600 K | 900 K | 1200 K | 1500 K |
| --- | --- | --- | --- | --- | --- |
| 1 | 78.0, 26.438 | 157.8, 26.718 | 230.5, 27.029 | 315.9, 27.423 | 401.5, 27.542 |
| 2 | 77.4, 26.485 | 157.8, 26.735 | 237.5, 27.056 | 313.7, 27.429 | 409.4, 27.746 |
| 3 | 78.0, 26.407 | 165.1, 26.739 | 245.7, 27.140 | 317.6, 27.301 | 406.5, 27.668 |
| 4 | 80.2, 26.487 | 159.9, 26.710 | 235.9, 27.017 | 320.9, 27.367 | 410.8, 27.699 |
| 5 | 77.7, 26.429 | 162.7, 26.703 | 236.4, 26.983 | 315.2, 27.299 | 412.4, 27.854 |
| 6 | 76.1, 26.462 | 156.9, 26.762 | 236.5, 26.944 | 315.2, 27.223 | 407.2, 27.832 |
| 7 | 77.8, 26.433 | 157.8, 26.717 | 248.7, 27.022 | 320.4, 27.134 | 407.0, 27.746 |
| 8 | 78.5, 26.405 | 156.0, 26.670 | 241.0, 26.966 | 328.6, 27.366 | 409.7, 27.610 |
| 9 | 78.6, 26.469 | 149.1, 26.596 | 244.1, 27.064 | 322.7, 27.318 | 414.0, 27.707 |
| 10 | 78.9, 26.474 | 150.0, 26.718 | 245.3, 27.036 | 324.8, 27.318 | 410.8, 27.635 |

Straight lines were put through the runs at 300, 600, 900, 1200 and 1500 K. They take the two coldest runs, and further ones for as long as the framework stands, no element diffuses and the relaxed frame stays within 3 meV per atom of the coldest's (below). A line's slope is Σ (T − T̄) y / Σ (T − T̄)², where T is the temperature found and Σ (T − T̄)² = 866275 K². With y = ln V, the volume's expansion is 33.935/866275 = 39 ± 1 × 10⁻⁶/K. The same for a, b and c gives 2 ± 2, 7 ± 3 and 30 ± 3 × 10⁻⁶/K. With y the enthalpy in meV, the heat capacity is 242458/866275 = 0.2799 meV/K per atom, or 3.25 ± 0.05 k. The errors are from the blocks' errors, or from the points' scatter about the line where that is larger. These are means over that range with classical nuclei, and a classical harmonic crystal has exactly 3 k.

### Whether it survives

The last frame of each run was relaxed at 0 K, cell and all. A crystal that only vibrated returns to its starting energy, one that gathered defects ends above it, and an end below it is a lower structure or distortion that this box can hold. The framework counts as standing if the order's mean over the atoms is over 0.2 and some element's is over 0.3.

| T (K) | Lu order | Tl order | Nb order | Mean order | Relaxed energy (meV/atom) | Relaxed V (Å³/atom) | Atoms off their sites |
| --- | --- | --- | --- | --- | --- | --- | --- |
| 300 | 0.94 | 0.98 | 0.98 | 0.95 | 0.0 | 26.180 | 0 |
| 600 | 0.90 | 0.97 | 0.96 | 0.92 | 0.0 | 26.177 | 0 |
| 900 | 0.84 | 0.95 | 0.93 | 0.86 | 0.0 | 26.177 | 0 |
| 1200 | 0.76 | 0.92 | 0.89 | 0.79 | 0.0 | 26.182 | 0 |
| 1500 | 0.66 | 0.89 | 0.88 | 0.72 | 0.0 | 26.177 | 0 |

The framework stood for 50 ps at 300, 600, 900, 1200 and 1500 K. Relaxed at 0 K, the last frame from 300, 600, 900, 1200 and 1500 K returned to the starting structure. No element's own diffusion was resolved while the framework stood.

### Thermal motion

The atoms' paths were followed over the last 40 ps of each run.

The mean squared displacement of Lu, in Å²:

| Time (ps) | 300 K | 600 K | 900 K | 1200 K | 1500 K |
| --- | --- | --- | --- | --- | --- |
| 0.05 | 0.011 | 0.021 | 0.032 | 0.042 | 0.052 |
| 0.10 | 0.036 | 0.070 | 0.109 | 0.143 | 0.177 |
| 0.15 | 0.061 | 0.120 | 0.190 | 0.250 | 0.312 |
| 0.26 | 0.079 | 0.156 | 0.256 | 0.350 | 0.452 |
| 0.46 | 0.078 | 0.134 | 0.234 | 0.338 | 0.466 |
| 0.77 | 0.087 | 0.121 | 0.228 | 0.334 | 0.469 |
| 1.33 | 0.121 | 0.143 | 0.258 | 0.348 | 0.483 |
| 2.29 | 0.086 | 0.126 | 0.226 | 0.321 | 0.467 |
| 3.98 | 0.100 | 0.126 | 0.228 | 0.321 | 0.442 |
| 6.02 | 0.052 | 0.113 | 0.194 | 0.293 | 0.464 |
| 8.01 | 0.101 | 0.122 | 0.240 | 0.338 | 0.450 |
| 10.00 | 0.101 | 0.124 | 0.224 | 0.308 | 0.434 |
| 11.98 | 0.056 | 0.117 | 0.207 | 0.316 | 0.474 |
| 13.97 | 0.110 | 0.123 | 0.248 | 0.335 | 0.432 |
| 16.01 | 0.100 | 0.132 | 0.223 | 0.289 | 0.471 |

The mean squared displacement of Tl, in Å²:

| Time (ps) | 300 K | 600 K | 900 K | 1200 K | 1500 K |
| --- | --- | --- | --- | --- | --- |
| 0.05 | 0.009 | 0.018 | 0.029 | 0.037 | 0.045 |
| 0.10 | 0.034 | 0.065 | 0.104 | 0.131 | 0.162 |
| 0.15 | 0.064 | 0.123 | 0.195 | 0.247 | 0.305 |
| 0.26 | 0.103 | 0.195 | 0.315 | 0.404 | 0.510 |
| 0.46 | 0.061 | 0.101 | 0.195 | 0.283 | 0.414 |
| 0.77 | 0.118 | 0.165 | 0.282 | 0.353 | 0.443 |
| 1.33 | 0.145 | 0.170 | 0.298 | 0.363 | 0.476 |
| 2.29 | 0.104 | 0.142 | 0.241 | 0.313 | 0.451 |
| 3.98 | 0.113 | 0.138 | 0.245 | 0.308 | 0.397 |
| 6.02 | 0.056 | 0.120 | 0.205 | 0.287 | 0.429 |
| 8.01 | 0.114 | 0.127 | 0.250 | 0.334 | 0.424 |
| 10.00 | 0.115 | 0.131 | 0.240 | 0.286 | 0.391 |
| 11.98 | 0.063 | 0.129 | 0.218 | 0.304 | 0.445 |
| 13.97 | 0.126 | 0.129 | 0.258 | 0.309 | 0.400 |
| 16.01 | 0.112 | 0.136 | 0.227 | 0.299 | 0.439 |

The mean squared displacement of Nb, in Å²:

| Time (ps) | 300 K | 600 K | 900 K | 1200 K | 1500 K |
| --- | --- | --- | --- | --- | --- |
| 0.05 | 0.018 | 0.035 | 0.053 | 0.073 | 0.090 |
| 0.10 | 0.046 | 0.090 | 0.137 | 0.189 | 0.233 |
| 0.15 | 0.057 | 0.107 | 0.164 | 0.228 | 0.281 |
| 0.26 | 0.057 | 0.099 | 0.155 | 0.213 | 0.259 |
| 0.46 | 0.051 | 0.092 | 0.146 | 0.210 | 0.256 |
| 0.77 | 0.061 | 0.099 | 0.159 | 0.229 | 0.245 |
| 1.33 | 0.064 | 0.103 | 0.163 | 0.254 | 0.268 |
| 2.29 | 0.054 | 0.091 | 0.150 | 0.231 | 0.255 |
| 3.98 | 0.056 | 0.094 | 0.157 | 0.226 | 0.252 |
| 6.02 | 0.046 | 0.085 | 0.139 | 0.201 | 0.259 |
| 8.01 | 0.055 | 0.092 | 0.161 | 0.237 | 0.259 |
| 10.00 | 0.056 | 0.101 | 0.152 | 0.215 | 0.251 |
| 11.98 | 0.049 | 0.087 | 0.136 | 0.213 | 0.245 |
| 13.97 | 0.057 | 0.092 | 0.167 | 0.241 | 0.248 |
| 16.01 | 0.056 | 0.098 | 0.152 | 0.189 | 0.250 |

U is the variance of an atom's position along one direction, for the atoms that kept to one site, with their mean position over each picosecond within 1 Å of it, and B = 8π²U is the thermal factor that diffraction would measure. Their errors are from the scatter among copies of one site, and from how far the run was off its temperature, and are doubled, since the copies don't move independently. The counts and the furthest move compare an atom's mean position in the last picosecond with that in the first, so they leave out vibration and fast turning. D is a sixth of the slope of the mean squared displacement, between a tenth and four tenths of the run. It is resolved if it's over three times its error, from resampling the atoms, and ten atoms went beyond 2 Å, or if it's over twice its error and five went beyond 6 Å. The element then diffuses if two went beyond 6 Å, and otherwise D is an upper limit. Short of that, it changes place if any atom went beyond 2 Å, and strays if over a quarter of its atoms didn't keep to one site. Otherwise it vibrates, off its site if half its atoms ended over 0.5 Å from any.

| T (K) | Element | Atoms | Kept one site | Median from a site (Å) | U (Å²) | B (Å²) | Over 2 Å | Over 6 Å | Furthest (Å) | D (cm²/s) | Verdict |
| --- | --- | --- | --- | --- | --- | --- | --- | --- | --- | --- | --- |
| 300 | Lu | 324 | 324 | 0.08 | 0.0144 ± 0.0001 | 1.14 ± 0.01 | 0 | 0 | 0.1 | not resolved | vibrates |
| 300 | Tl | 36 | 36 | 0.09 | 0.0161 ± 0.0003 | 1.27 ± 0.02 | 0 | 0 | 0.1 | not resolved | vibrates |
| 300 | Nb | 72 | 72 | 0.04 | 0.0090 ± 0.0001 | 0.71 ± 0.01 | 0 | 0 | 0.1 | not resolved | vibrates |
| 600 | Lu | 324 | 324 | 0.07 | 0.0207 ± 0.0002 | 1.63 ± 0.01 | 0 | 0 | 0.2 | not resolved | vibrates |
| 600 | Tl | 36 | 36 | 0.07 | 0.0218 ± 0.0006 | 1.72 ± 0.05 | 0 | 0 | 0.2 | not resolved | vibrates |
| 600 | Nb | 72 | 72 | 0.06 | 0.0156 ± 0.0002 | 1.23 ± 0.01 | 0 | 0 | 0.2 | not resolved | vibrates |
| 900 | Lu | 324 | 324 | 0.11 | 0.0372 ± 0.0004 | 2.94 ± 0.03 | 0 | 0 | 0.4 | not resolved | vibrates |
| 900 | Tl | 36 | 36 | 0.10 | 0.0392 ± 0.0009 | 3.10 ± 0.07 | 0 | 0 | 0.3 | not resolved | vibrates |
| 900 | Nb | 72 | 72 | 0.12 | 0.0250 ± 0.0003 | 1.97 ± 0.02 | 0 | 0 | 0.2 | not resolved | vibrates |
| 1200 | Lu | 324 | 324 | 0.14 | 0.0531 ± 0.0016 | 4.19 ± 0.13 | 0 | 0 | 0.6 | not resolved | vibrates |
| 1200 | Tl | 36 | 36 | 0.16 | 0.0515 ± 0.0017 | 4.07 ± 0.14 | 0 | 0 | 0.4 | not resolved | vibrates |
| 1200 | Nb | 72 | 72 | 0.16 | 0.0375 ± 0.0012 | 2.96 ± 0.09 | 0 | 0 | 0.5 | not resolved | vibrates |
| 1500 | Lu | 324 | 324 | 0.22 | 0.0755 ± 0.0021 | 5.96 ± 0.17 | 0 | 0 | 0.8 | not resolved | vibrates |
| 1500 | Tl | 36 | 36 | 0.24 | 0.0712 ± 0.0025 | 5.62 ± 0.20 | 0 | 0 | 0.5 | not resolved | vibrates |
| 1500 | Nb | 72 | 72 | 0.22 | 0.0425 ± 0.0012 | 3.36 ± 0.10 | 0 | 0 | 0.5 | not resolved | vibrates |

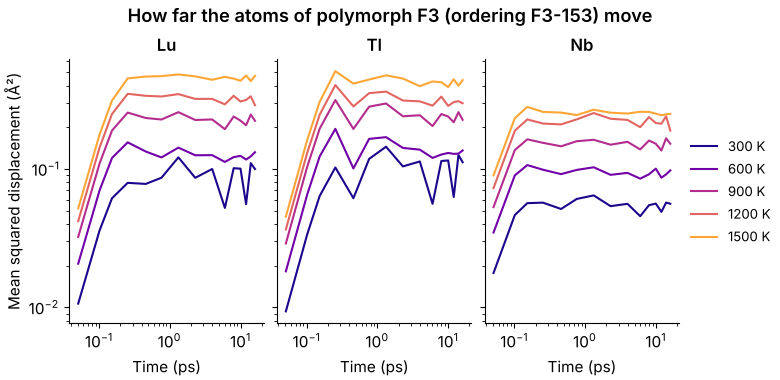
Each element's mean squared displacement against time in polymorph F3 (ordering F3-153), with no defects put in. A level line is bounded motion, such as vibration or a group's turning, and one that keeps rising is hopping, diffusion or the sliding of layers or chains.

### Radial distributions

g(r) is the density of one element's atoms at a distance r from another's, over their mean density. It was gathered in the mean cell in steps of 0.05 Å, and is printed in steps of 0.1 Å from the first that isn't empty.

At 300 K:

| r (Å) | Lu–Lu | Lu–Tl | Lu–Nb | Tl–Tl | Tl–Nb | Nb–Nb |
| --- | --- | --- | --- | --- | --- | --- |
| 2.55 | 0 | 0 | 0 | 0 | 0 | 0.36 |
| 2.65 | 0 | 0 | 0 | 0 | 0 | 5.06 |
| 2.75 | 0 | 0 | 0 | 0 | 0 | 21.07 |
| 2.85 | 0 | 0 | 0.07 | 0 | 0 | 34.91 |
| 2.95 | 0 | 0.01 | 0.60 | 0 | 0 | 24.50 |
| 3.05 | 0.02 | 0.25 | 1.99 | 0 | 0 | 9.77 |
| 3.15 | 0.47 | 1.80 | 2.00 | 0 | 0 | 7.89 |
| 3.25 | 3.12 | 5.71 | 0.93 | 0 | 0 | 10.57 |
| 3.35 | 7.44 | 8.63 | 0.35 | 0 | 0 | 15.14 |
| 3.45 | 7.81 | 7.38 | 0.42 | 0 | 0 | 12.86 |
| 3.55 | 4.08 | 3.87 | 0.34 | 0 | 0 | 5.21 |
| 3.65 | 1.27 | 1.36 | 0.16 | 0 | 0 | 1.51 |
| 3.75 | 0.25 | 0.28 | 0.05 | 0 | 0 | 0.37 |
| 3.85 | 0.04 | 0.04 | 0.01 | 0 | 0 | 0.04 |
| 3.95 | 0 | 0.01 | 0 | 0 | 0 | 0 |
| 4.05 | 0 | 0 | 0.01 | 0 | 0 | 0 |
| 4.15 | 0 | 0 | 0.01 | 0 | 0.07 | 0 |
| 4.25 | 0 | 0 | 0.04 | 0.02 | 0.24 | 0.06 |
| 4.35 | 0.02 | 0 | 0.09 | 0.06 | 0.48 | 0.48 |
| 4.45 | 0.09 | 0.01 | 0.10 | 0.48 | 0.44 | 2.62 |
| 4.55 | 0.36 | 0.03 | 0.13 | 2.54 | 0.28 | 6.58 |
| 4.65 | 1.00 | 0.13 | 0.22 | 7.63 | 0.09 | 11.08 |
| 4.75 | 1.68 | 0.39 | 0.53 | 12.64 | 0.02 | 12.26 |
| 4.85 | 1.71 | 0.55 | 0.80 | 11.74 | 0 | 8.65 |
| 4.95 | 1.14 | 0.54 | 0.65 | 6.36 | 0 | 3.21 |
| 5.05 | 0.51 | 0.28 | 0.26 | 2.07 | 0 | 1.39 |
| 5.15 | 0.20 | 0.10 | 0.05 | 0.41 | 0.03 | 2.14 |
| 5.25 | 0.06 | 0.01 | 0.01 | 0.04 | 0.23 | 3.28 |
| 5.35 | 0.02 | 0 | 0.07 | 0 | 0.69 | 4.78 |
| 5.45 | 0.02 | 0.02 | 0.35 | 0 | 1.16 | 10.04 |
| 5.55 | 0.16 | 0.26 | 1.05 | 0 | 1.20 | 17.06 |
| 5.65 | 0.76 | 1.33 | 1.85 | 0 | 0.63 | 17.63 |
| 5.75 | 2.19 | 3.68 | 1.96 | 0 | 0.20 | 11.00 |
| 5.85 | 3.95 | 5.53 | 1.42 | 0 | 0.04 | 4.54 |
| 5.95 | 4.30 | 4.81 | 0.86 | 0 | 0 | 1.41 |

At 600 K:

| r (Å) | Lu–Lu | Lu–Tl | Lu–Nb | Tl–Tl | Tl–Nb | Nb–Nb |
| --- | --- | --- | --- | --- | --- | --- |
| 2.45 | 0 | 0 | 0 | 0 | 0 | 0.04 |
| 2.55 | 0 | 0 | 0 | 0 | 0 | 1.46 |
| 2.65 | 0 | 0 | 0 | 0 | 0 | 7.95 |
| 2.75 | 0 | 0 | 0.03 | 0 | 0 | 20.69 |
| 2.85 | 0 | 0.01 | 0.17 | 0 | 0 | 27.41 |
| 2.95 | 0.02 | 0.23 | 0.83 | 0 | 0 | 23.90 |
| 3.05 | 0.25 | 1.07 | 1.58 | 0 | 0 | 13.60 |
| 3.15 | 1.32 | 2.98 | 1.63 | 0 | 0 | 10.00 |
| 3.25 | 3.61 | 5.21 | 1.04 | 0 | 0 | 11.16 |
| 3.35 | 5.79 | 6.30 | 0.60 | 0 | 0 | 12.60 |
| 3.45 | 5.97 | 5.82 | 0.41 | 0 | 0 | 10.92 |
| 3.55 | 4.22 | 3.84 | 0.31 | 0 | 0 | 6.50 |
| 3.65 | 2.16 | 2.38 | 0.20 | 0 | 0 | 2.62 |
| 3.75 | 0.87 | 1.05 | 0.10 | 0 | 0 | 0.91 |
| 3.85 | 0.28 | 0.41 | 0.03 | 0 | 0.01 | 0.30 |
| 3.95 | 0.08 | 0.13 | 0.01 | 0 | 0.01 | 0.06 |
| 4.05 | 0.02 | 0.04 | 0.01 | 0.02 | 0.03 | 0.01 |
| 4.15 | 0.01 | 0.01 | 0.02 | 0.05 | 0.11 | 0.02 |
| 4.25 | 0.03 | 0 | 0.04 | 0.27 | 0.22 | 0.23 |
| 4.35 | 0.09 | 0 | 0.07 | 0.59 | 0.32 | 0.97 |
| 4.45 | 0.25 | 0.02 | 0.10 | 1.47 | 0.38 | 3.27 |
| 4.55 | 0.50 | 0.06 | 0.16 | 4.10 | 0.29 | 6.68 |
| 4.65 | 0.93 | 0.16 | 0.26 | 7.35 | 0.15 | 9.53 |
| 4.75 | 1.24 | 0.29 | 0.46 | 8.72 | 0.07 | 10.42 |
| 4.85 | 1.33 | 0.39 | 0.64 | 8.97 | 0.03 | 8.13 |
| 4.95 | 1.06 | 0.40 | 0.58 | 6.59 | 0.01 | 4.73 |
| 5.05 | 0.71 | 0.36 | 0.36 | 3.72 | 0.01 | 2.55 |
| 5.15 | 0.38 | 0.21 | 0.15 | 1.59 | 0.13 | 2.28 |
| 5.25 | 0.19 | 0.12 | 0.08 | 0.58 | 0.30 | 3.62 |
| 5.35 | 0.11 | 0.09 | 0.17 | 0.21 | 0.53 | 5.93 |
| 5.45 | 0.16 | 0.23 | 0.47 | 0.06 | 0.90 | 10.28 |
| 5.55 | 0.46 | 0.76 | 1.00 | 0 | 0.92 | 14.52 |
| 5.65 | 1.11 | 1.77 | 1.49 | 0 | 0.73 | 14.82 |
| 5.75 | 2.06 | 3.05 | 1.68 | 0.01 | 0.39 | 11.20 |
| 5.85 | 2.93 | 3.96 | 1.42 | 0 | 0.20 | 6.20 |
| 5.95 | 3.23 | 3.80 | 0.95 | 0 | 0.08 | 2.67 |

At 900 K:

| r (Å) | Lu–Lu | Lu–Tl | Lu–Nb | Tl–Tl | Tl–Nb | Nb–Nb |
| --- | --- | --- | --- | --- | --- | --- |
| 2.35 | 0 | 0 | 0 | 0 | 0 | 0.01 |
| 2.45 | 0 | 0 | 0 | 0 | 0 | 0.36 |
| 2.55 | 0 | 0 | 0 | 0 | 0 | 2.98 |
| 2.65 | 0 | 0 | 0.01 | 0 | 0 | 9.89 |
| 2.75 | 0 | 0.01 | 0.09 | 0 | 0 | 18.93 |
| 2.85 | 0.02 | 0.18 | 0.35 | 0 | 0 | 23.85 |
| 2.95 | 0.15 | 0.69 | 0.89 | 0 | 0 | 21.22 |
| 3.05 | 0.67 | 1.89 | 1.31 | 0 | 0 | 15.76 |
| 3.15 | 1.90 | 3.43 | 1.35 | 0 | 0 | 12.31 |
| 3.25 | 3.49 | 4.58 | 1.04 | 0 | 0 | 11.91 |
| 3.35 | 4.72 | 4.95 | 0.72 | 0 | 0 | 11.46 |
| 3.45 | 4.77 | 4.47 | 0.46 | 0 | 0 | 9.47 |
| 3.55 | 3.81 | 3.54 | 0.32 | 0 | 0 | 6.16 |
| 3.65 | 2.57 | 2.54 | 0.22 | 0 | 0.01 | 3.83 |
| 3.75 | 1.41 | 1.58 | 0.12 | 0 | 0 | 1.79 |
| 3.85 | 0.69 | 0.91 | 0.06 | 0.02 | 0.01 | 0.74 |
| 3.95 | 0.32 | 0.46 | 0.04 | 0.02 | 0.02 | 0.30 |
| 4.05 | 0.14 | 0.23 | 0.02 | 0.05 | 0.07 | 0.09 |
| 4.15 | 0.09 | 0.10 | 0.03 | 0.17 | 0.15 | 0.18 |
| 4.25 | 0.11 | 0.05 | 0.04 | 0.61 | 0.19 | 0.56 |
| 4.35 | 0.19 | 0.03 | 0.07 | 1.42 | 0.22 | 1.65 |
| 4.45 | 0.34 | 0.05 | 0.12 | 2.83 | 0.27 | 3.63 |
| 4.55 | 0.55 | 0.08 | 0.18 | 4.61 | 0.23 | 5.94 |
| 4.65 | 0.79 | 0.14 | 0.29 | 5.72 | 0.20 | 8.26 |
| 4.75 | 0.97 | 0.21 | 0.43 | 6.54 | 0.12 | 8.83 |
| 4.85 | 1.03 | 0.28 | 0.51 | 7.11 | 0.08 | 7.79 |
| 4.95 | 0.94 | 0.35 | 0.49 | 5.98 | 0.03 | 5.47 |
| 5.05 | 0.75 | 0.29 | 0.37 | 4.31 | 0.08 | 3.80 |
| 5.15 | 0.52 | 0.29 | 0.25 | 2.58 | 0.21 | 3.43 |
| 5.25 | 0.37 | 0.23 | 0.22 | 1.48 | 0.32 | 4.19 |
| 5.35 | 0.32 | 0.31 | 0.31 | 0.71 | 0.55 | 6.71 |
| 5.45 | 0.41 | 0.56 | 0.55 | 0.36 | 0.65 | 9.74 |
| 5.55 | 0.70 | 1.06 | 0.92 | 0.08 | 0.69 | 12.03 |
| 5.65 | 1.19 | 1.78 | 1.23 | 0.04 | 0.62 | 12.53 |
| 5.75 | 1.80 | 2.52 | 1.36 | 0 | 0.45 | 10.65 |
| 5.85 | 2.31 | 3.02 | 1.28 | 0.01 | 0.37 | 7.33 |
| 5.95 | 2.55 | 3.03 | 1.03 | 0.01 | 0.27 | 4.21 |

At 1200 K:

| r (Å) | Lu–Lu | Lu–Tl | Lu–Nb | Tl–Tl | Tl–Nb | Nb–Nb |
| --- | --- | --- | --- | --- | --- | --- |
| 2.35 | 0 | 0 | 0 | 0 | 0 | 0.10 |
| 2.45 | 0 | 0 | 0 | 0 | 0 | 1.05 |
| 2.55 | 0 | 0 | 0.01 | 0 | 0 | 4.48 |
| 2.65 | 0 | 0.02 | 0.03 | 0 | 0 | 10.78 |
| 2.75 | 0.01 | 0.07 | 0.15 | 0 | 0 | 17.35 |
| 2.85 | 0.06 | 0.40 | 0.42 | 0 | 0 | 21.16 |
| 2.95 | 0.29 | 1.15 | 0.84 | 0 | 0 | 20.61 |
| 3.05 | 0.94 | 2.17 | 1.15 | 0 | 0 | 16.99 |
| 3.15 | 2.07 | 3.37 | 1.20 | 0 | 0 | 13.30 |
| 3.25 | 3.31 | 4.14 | 1.02 | 0 | 0 | 12.00 |
| 3.35 | 4.19 | 4.47 | 0.73 | 0 | 0 | 10.57 |
| 3.45 | 4.17 | 3.85 | 0.52 | 0 | 0 | 8.94 |
| 3.55 | 3.47 | 3.36 | 0.35 | 0 | 0 | 6.49 |
| 3.65 | 2.57 | 2.50 | 0.23 | 0 | 0 | 3.98 |
| 3.75 | 1.65 | 1.67 | 0.15 | 0 | 0.01 | 2.16 |
| 3.85 | 0.97 | 1.13 | 0.09 | 0.04 | 0.02 | 1.12 |
| 3.95 | 0.55 | 0.69 | 0.06 | 0.19 | 0.04 | 0.69 |
| 4.05 | 0.33 | 0.41 | 0.04 | 0.18 | 0.07 | 0.39 |
| 4.15 | 0.22 | 0.23 | 0.04 | 0.43 | 0.12 | 0.39 |
| 4.25 | 0.21 | 0.11 | 0.05 | 1.05 | 0.16 | 0.89 |
| 4.35 | 0.27 | 0.08 | 0.07 | 1.76 | 0.16 | 2.20 |
| 4.45 | 0.40 | 0.07 | 0.12 | 3.40 | 0.24 | 3.88 |
| 4.55 | 0.54 | 0.09 | 0.19 | 4.09 | 0.21 | 5.64 |
| 4.65 | 0.70 | 0.12 | 0.29 | 5.34 | 0.20 | 7.38 |
| 4.75 | 0.81 | 0.19 | 0.37 | 6.05 | 0.17 | 8.08 |
| 4.85 | 0.87 | 0.24 | 0.43 | 5.81 | 0.11 | 7.17 |
| 4.95 | 0.82 | 0.28 | 0.45 | 5.32 | 0.12 | 5.71 |
| 5.05 | 0.72 | 0.27 | 0.40 | 4.61 | 0.12 | 4.44 |
| 5.15 | 0.58 | 0.30 | 0.32 | 2.73 | 0.19 | 4.27 |
| 5.25 | 0.50 | 0.33 | 0.32 | 1.90 | 0.30 | 5.02 |
| 5.35 | 0.50 | 0.44 | 0.40 | 1.21 | 0.38 | 6.92 |
| 5.45 | 0.59 | 0.76 | 0.60 | 0.53 | 0.61 | 9.25 |
| 5.55 | 0.85 | 1.16 | 0.83 | 0.27 | 0.64 | 11.16 |
| 5.65 | 1.21 | 1.77 | 1.07 | 0.07 | 0.58 | 11.28 |
| 5.75 | 1.62 | 2.25 | 1.20 | 0.07 | 0.47 | 9.94 |
| 5.85 | 1.98 | 2.56 | 1.17 | 0.01 | 0.41 | 7.64 |
| 5.95 | 2.14 | 2.68 | 1.02 | 0.04 | 0.35 | 4.84 |

At 1500 K:

| r (Å) | Lu–Lu | Lu–Tl | Lu–Nb | Tl–Tl | Tl–Nb | Nb–Nb |
| --- | --- | --- | --- | --- | --- | --- |
| 2.25 | 0 | 0 | 0 | 0 | 0 | 0.07 |
| 2.35 | 0 | 0 | 0 | 0 | 0 | 0.28 |
| 2.45 | 0 | 0 | 0 | 0 | 0 | 1.55 |
| 2.55 | 0 | 0.01 | 0.01 | 0 | 0 | 4.98 |
| 2.65 | 0.01 | 0.03 | 0.05 | 0 | 0 | 11.45 |
| 2.75 | 0.03 | 0.16 | 0.20 | 0 | 0 | 17.83 |
| 2.85 | 0.15 | 0.63 | 0.46 | 0 | 0 | 20.28 |
| 2.95 | 0.46 | 1.50 | 0.73 | 0 | 0 | 18.58 |
| 3.05 | 1.15 | 2.54 | 0.97 | 0 | 0 | 16.55 |
| 3.15 | 2.08 | 3.32 | 1.10 | 0 | 0 | 14.18 |
| 3.25 | 3.07 | 3.82 | 1.00 | 0 | 0 | 12.52 |
| 3.35 | 3.66 | 3.81 | 0.75 | 0 | 0 | 10.97 |
| 3.45 | 3.75 | 3.55 | 0.58 | 0.02 | 0 | 8.59 |
| 3.55 | 3.26 | 2.91 | 0.41 | 0.02 | 0 | 6.44 |
| 3.65 | 2.49 | 2.30 | 0.26 | 0 | 0 | 4.11 |
| 3.75 | 1.80 | 1.75 | 0.18 | 0.04 | 0.01 | 2.65 |
| 3.85 | 1.23 | 1.34 | 0.11 | 0.12 | 0.02 | 1.53 |
| 3.95 | 0.79 | 0.95 | 0.09 | 0.15 | 0.05 | 0.81 |
| 4.05 | 0.55 | 0.58 | 0.06 | 0.42 | 0.07 | 0.59 |
| 4.15 | 0.42 | 0.38 | 0.06 | 0.78 | 0.09 | 0.78 |
| 4.25 | 0.36 | 0.23 | 0.05 | 1.36 | 0.14 | 1.28 |
| 4.35 | 0.35 | 0.14 | 0.08 | 2.47 | 0.19 | 2.37 |
| 4.45 | 0.43 | 0.12 | 0.12 | 3.50 | 0.17 | 3.76 |
| 4.55 | 0.50 | 0.11 | 0.17 | 4.55 | 0.18 | 5.53 |
| 4.65 | 0.61 | 0.12 | 0.26 | 5.00 | 0.22 | 6.78 |
| 4.75 | 0.69 | 0.14 | 0.32 | 5.13 | 0.15 | 7.60 |
| 4.85 | 0.72 | 0.19 | 0.40 | 4.99 | 0.13 | 6.96 |
| 4.95 | 0.74 | 0.24 | 0.42 | 4.75 | 0.17 | 5.95 |
| 5.05 | 0.69 | 0.28 | 0.40 | 3.94 | 0.16 | 4.93 |
| 5.15 | 0.64 | 0.34 | 0.38 | 3.00 | 0.20 | 4.84 |
| 5.25 | 0.62 | 0.44 | 0.38 | 2.34 | 0.30 | 5.72 |
| 5.35 | 0.64 | 0.61 | 0.45 | 1.34 | 0.40 | 7.41 |
| 5.45 | 0.75 | 0.84 | 0.60 | 0.84 | 0.55 | 9.14 |
| 5.55 | 0.95 | 1.20 | 0.81 | 0.45 | 0.54 | 10.20 |
| 5.65 | 1.18 | 1.66 | 0.98 | 0.28 | 0.54 | 10.68 |
| 5.75 | 1.45 | 1.96 | 1.07 | 0.15 | 0.54 | 9.24 |
| 5.85 | 1.69 | 2.25 | 1.08 | 0.13 | 0.40 | 7.47 |
| 5.95 | 1.81 | 2.27 | 1.01 | 0.14 | 0.33 | 5.20 |

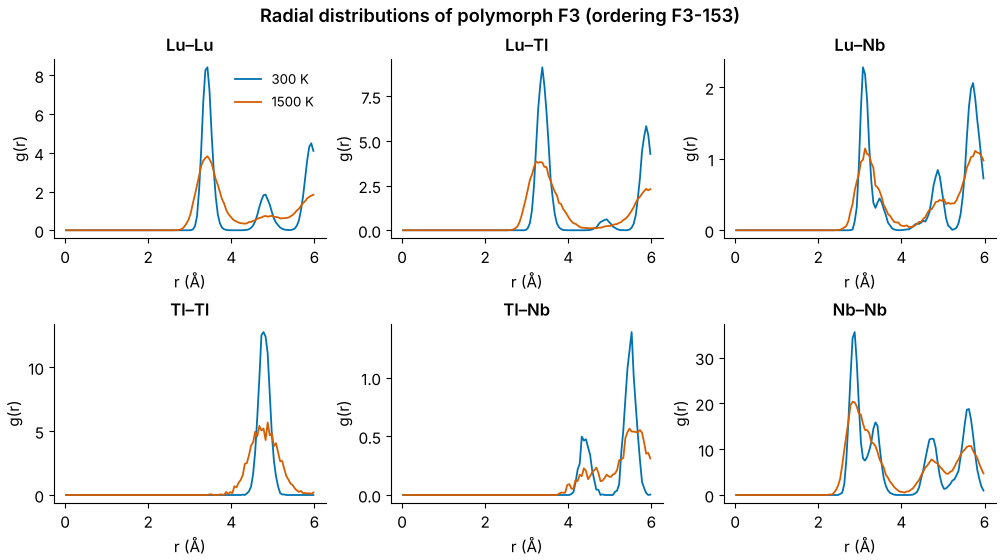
The radial distribution of each pair of elements in polymorph F3 (ordering F3-153), at 300 and 1500 K.

The number of neighbours is the integral of 4πr²ρ g(r) out to the minimum after the first peak, on the finer steps. A peak under 0.8 doesn't count, and a pair is left out unless g(r), smoothed, then falls to under 1 and under 0.6 of the peak within the range gathered.

| T (K) | Pair | Peak (Å) | Height | Minimum (Å) | Of the second round the first | Of the first round the second |
| --- | --- | --- | --- | --- | --- | --- |
| 300 | Lu–Lu | 3.43 | 8.4 | 4.15 | 10.22 | 10.22 |
| 600 | Lu–Lu | 3.43 | 6.3 | 4.15 | 10.22 | 10.22 |
| 900 | Lu–Lu | 3.38 | 4.9 | 4.20 | 10.26 | 10.26 |
| 1200 | Lu–Lu | 3.43 | 4.3 | 4.25 | 10.33 | 10.33 |
| 1500 | Lu–Lu | 3.43 | 3.8 | 4.30 | 10.47 | 10.47 |
| 300 | Lu–Tl | 3.38 | 9.1 | 4.15 | 1.33 | 12.00 |
| 600 | Lu–Tl | 3.38 | 6.3 | 4.30 | 1.33 | 12.00 |
| 900 | Lu–Tl | 3.38 | 5.1 | 4.40 | 1.34 | 12.02 |
| 1200 | Lu–Tl | 3.38 | 4.5 | 4.45 | 1.34 | 12.03 |
| 1500 | Lu–Tl | 3.23 | 3.9 | 4.60 | 1.34 | 12.09 |
| 300 | Lu–Nb | 3.08 | 2.3 | 4.00 | 0.56 | 2.50 |
| 600 | Lu–Nb | 3.12 | 1.8 | 4.05 | 0.56 | 2.50 |
| 900 | Lu–Nb | 3.08 | 1.4 | 4.10 | 0.56 | 2.51 |
| 1200 | Lu–Nb | 3.12 | 1.3 | 4.15 | 0.56 | 2.51 |
| 1500 | Lu–Nb | 3.12 | 1.1 | 4.25 | 0.56 | 2.53 |
| 300 | Tl–Tl | 4.78 | 12.8 | 5.45 | 4.00 | 4.00 |
| 900 | Tl–Tl | 4.83 | 7.5 | 5.85 | 4.00 | 4.00 |
| 600 | Nb–Nb | 2.88 | 27.7 | 4.10 | 11.00 | 11.00 |
| 900 | Nb–Nb | 2.88 | 24.0 | 4.10 | 11.00 | 11.00 |
| 1200 | Nb–Nb | 2.93 | 22.0 | 4.10 | 11.00 | 11.00 |
| 1500 | Nb–Nb | 2.83 | 20.4 | 4.10 | 11.00 | 11.00 |

### Vibrational spectra

Each element's spectrum is the power of the Fourier transform of its velocities, in overlapping windows of 4 ps, with the frequencies corrected for the time step. For comparison the 1296 harmonic modes of the same box were found at 0 K by finite displacements, up to 5.8 THz, and none is imaginary beyond 0.3i THz. The difference between the two is from expansion and anharmonic motion.

The spectrum of Lu in 1/THz, smoothed by a Gaussian of σ = 0.15 THz, up to 6.6 THz and without the empty rows:

| THz | Harmonic | 300 K | 600 K | 900 K | 1200 K | 1500 K |
| --- | --- | --- | --- | --- | --- | --- |
| 0.12 | 0.008 | 0.020 | 0.006 | 0.008 | 0.008 | 0.013 |
| 0.38 | 0.012 | 0.034 | 0.014 | 0.018 | 0.025 | 0.037 |
| 0.62 | 0.013 | 0.035 | 0.029 | 0.043 | 0.065 | 0.083 |
| 0.88 | 0.038 | 0.085 | 0.090 | 0.112 | 0.136 | 0.148 |
| 1.12 | 0.184 | 0.183 | 0.184 | 0.199 | 0.203 | 0.215 |
| 1.38 | 0.259 | 0.232 | 0.235 | 0.251 | 0.255 | 0.276 |
| 1.62 | 0.244 | 0.259 | 0.280 | 0.306 | 0.330 | 0.346 |
| 1.88 | 0.319 | 0.354 | 0.386 | 0.399 | 0.411 | 0.403 |
| 2.12 | 0.447 | 0.432 | 0.466 | 0.444 | 0.432 | 0.402 |
| 2.38 | 0.418 | 0.424 | 0.437 | 0.413 | 0.401 | 0.384 |
| 2.62 | 0.390 | 0.400 | 0.394 | 0.397 | 0.389 | 0.390 |
| 2.88 | 0.406 | 0.411 | 0.416 | 0.407 | 0.392 | 0.382 |
| 3.12 | 0.476 | 0.423 | 0.405 | 0.370 | 0.342 | 0.319 |
| 3.38 | 0.423 | 0.341 | 0.298 | 0.263 | 0.235 | 0.219 |
| 3.62 | 0.237 | 0.191 | 0.167 | 0.149 | 0.138 | 0.131 |
| 3.88 | 0.082 | 0.083 | 0.079 | 0.078 | 0.078 | 0.077 |
| 4.12 | 0.023 | 0.036 | 0.039 | 0.044 | 0.047 | 0.049 |
| 4.38 | 0.009 | 0.017 | 0.022 | 0.027 | 0.031 | 0.033 |
| 4.62 | 0.003 | 0.009 | 0.014 | 0.018 | 0.021 | 0.023 |
| 4.88 | 0.002 | 0.006 | 0.010 | 0.013 | 0.015 | 0.017 |
| 5.12 | 0.001 | 0.004 | 0.007 | 0.009 | 0.011 | 0.012 |
| 5.38 | 0.001 | 0.003 | 0.005 | 0.007 | 0.008 | 0.009 |
| 5.62 | 0.000 | 0.002 | 0.003 | 0.005 | 0.005 | 0.006 |
| 5.88 | 0.000 | 0.001 | 0.002 | 0.003 | 0.004 | 0.004 |
| 6.12 | 0.000 | 0.001 | 0.002 | 0.002 | 0.003 | 0.003 |
| 6.38 | 0.000 | 0.001 | 0.001 | 0.001 | 0.002 | 0.002 |
| 6.62 | 0.000 | 0.000 | 0.001 | 0.001 | 0.001 | 0.002 |

The spectrum of Tl in 1/THz, smoothed by a Gaussian of σ = 0.15 THz, up to 6.6 THz and without the empty rows:

| THz | Harmonic | 300 K | 600 K | 900 K | 1200 K | 1500 K |
| --- | --- | --- | --- | --- | --- | --- |
| 0.12 | 0.009 | 0.028 | 0.006 | 0.008 | 0.008 | 0.013 |
| 0.38 | 0.014 | 0.045 | 0.015 | 0.018 | 0.023 | 0.031 |
| 0.62 | 0.015 | 0.039 | 0.027 | 0.038 | 0.054 | 0.070 |
| 0.88 | 0.033 | 0.074 | 0.073 | 0.094 | 0.123 | 0.153 |
| 1.12 | 0.148 | 0.161 | 0.158 | 0.194 | 0.220 | 0.276 |
| 1.38 | 0.225 | 0.246 | 0.265 | 0.323 | 0.366 | 0.440 |
| 1.62 | 0.394 | 0.512 | 0.595 | 0.617 | 0.647 | 0.640 |
| 1.88 | 1.236 | 1.040 | 1.060 | 0.940 | 0.854 | 0.727 |
| 2.12 | 1.301 | 1.020 | 0.931 | 0.799 | 0.691 | 0.577 |
| 2.38 | 0.379 | 0.467 | 0.421 | 0.411 | 0.379 | 0.353 |
| 2.62 | 0.124 | 0.169 | 0.179 | 0.206 | 0.207 | 0.222 |
| 2.88 | 0.068 | 0.086 | 0.105 | 0.124 | 0.142 | 0.157 |
| 3.12 | 0.035 | 0.050 | 0.066 | 0.079 | 0.097 | 0.108 |
| 3.38 | 0.010 | 0.023 | 0.035 | 0.047 | 0.058 | 0.068 |
| 3.62 | 0.002 | 0.010 | 0.018 | 0.028 | 0.035 | 0.043 |
| 3.88 | 0.001 | 0.006 | 0.011 | 0.018 | 0.024 | 0.030 |
| 4.12 | 0.000 | 0.004 | 0.008 | 0.013 | 0.017 | 0.021 |
| 4.38 | 0.000 | 0.003 | 0.006 | 0.009 | 0.012 | 0.015 |
| 4.62 | 0.000 | 0.002 | 0.004 | 0.007 | 0.009 | 0.011 |
| 4.88 | 0.000 | 0.001 | 0.003 | 0.005 | 0.006 | 0.009 |
| 5.12 | 0.000 | 0.001 | 0.002 | 0.004 | 0.005 | 0.007 |
| 5.38 | 0.000 | 0.001 | 0.001 | 0.003 | 0.004 | 0.005 |
| 5.62 | 0.000 | 0.000 | 0.001 | 0.002 | 0.003 | 0.004 |
| 5.88 | 0.000 | 0.000 | 0.001 | 0.001 | 0.002 | 0.003 |
| 6.12 | 0.000 | 0.000 | 0.000 | 0.001 | 0.001 | 0.002 |
| 6.38 | 0.000 | 0.000 | 0.000 | 0.001 | 0.001 | 0.002 |
| 6.62 | 0.000 | 0.000 | 0.000 | 0.001 | 0.001 | 0.001 |

The spectrum of Nb in 1/THz, smoothed by a Gaussian of σ = 0.15 THz, up to 6.6 THz and without the empty rows:

| THz | Harmonic | 300 K | 600 K | 900 K | 1200 K | 1500 K |
| --- | --- | --- | --- | --- | --- | --- |
| 0.12 | 0.004 | 0.003 | 0.003 | 0.004 | 0.003 | 0.003 |
| 0.38 | 0.007 | 0.009 | 0.007 | 0.007 | 0.008 | 0.005 |
| 0.62 | 0.008 | 0.013 | 0.009 | 0.010 | 0.012 | 0.009 |
| 0.88 | 0.012 | 0.021 | 0.015 | 0.018 | 0.020 | 0.019 |
| 1.12 | 0.046 | 0.043 | 0.037 | 0.041 | 0.038 | 0.043 |
| 1.38 | 0.118 | 0.070 | 0.063 | 0.065 | 0.059 | 0.067 |
| 1.62 | 0.187 | 0.114 | 0.084 | 0.085 | 0.078 | 0.084 |
| 1.88 | 0.146 | 0.182 | 0.125 | 0.125 | 0.112 | 0.106 |
| 2.12 | 0.126 | 0.183 | 0.153 | 0.157 | 0.147 | 0.128 |
| 2.38 | 0.079 | 0.122 | 0.135 | 0.148 | 0.156 | 0.148 |
| 2.62 | 0.118 | 0.110 | 0.134 | 0.145 | 0.163 | 0.173 |
| 2.88 | 0.179 | 0.154 | 0.176 | 0.178 | 0.189 | 0.215 |
| 3.12 | 0.212 | 0.215 | 0.226 | 0.236 | 0.231 | 0.249 |
| 3.38 | 0.235 | 0.242 | 0.248 | 0.264 | 0.258 | 0.248 |
| 3.62 | 0.236 | 0.255 | 0.266 | 0.255 | 0.260 | 0.250 |
| 3.88 | 0.317 | 0.292 | 0.291 | 0.251 | 0.257 | 0.264 |
| 4.12 | 0.238 | 0.274 | 0.269 | 0.241 | 0.247 | 0.253 |
| 4.38 | 0.190 | 0.235 | 0.241 | 0.236 | 0.236 | 0.234 |
| 4.62 | 0.342 | 0.261 | 0.269 | 0.254 | 0.247 | 0.245 |
| 4.88 | 0.266 | 0.250 | 0.272 | 0.253 | 0.253 | 0.245 |
| 5.12 | 0.165 | 0.204 | 0.231 | 0.235 | 0.248 | 0.228 |
| 5.38 | 0.288 | 0.226 | 0.236 | 0.239 | 0.243 | 0.230 |
| 5.62 | 0.309 | 0.239 | 0.223 | 0.219 | 0.195 | 0.192 |
| 5.88 | 0.155 | 0.157 | 0.136 | 0.138 | 0.117 | 0.117 |
| 6.12 | 0.013 | 0.059 | 0.056 | 0.064 | 0.061 | 0.064 |
| 6.38 | 0.000 | 0.019 | 0.024 | 0.032 | 0.035 | 0.037 |
| 6.62 | 0.000 | 0.009 | 0.014 | 0.020 | 0.024 | 0.026 |

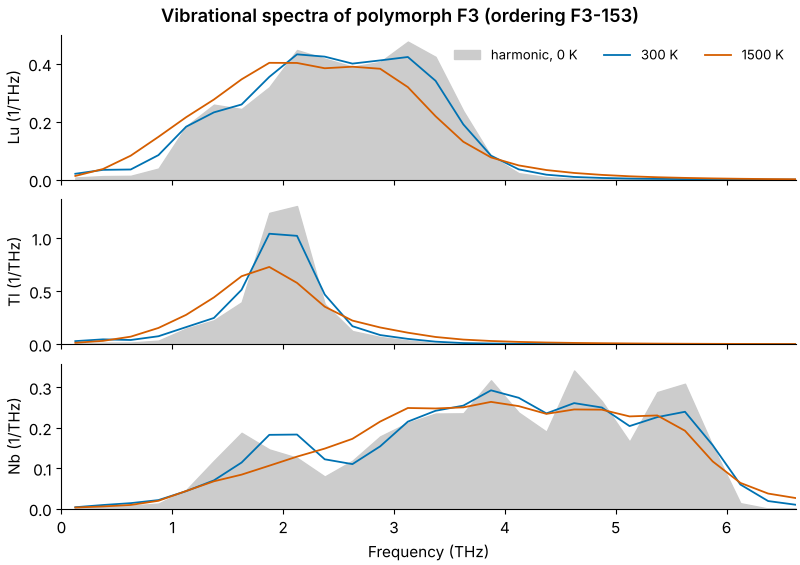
Each element's vibrational spectrum in polymorph F3 (ordering F3-153), from its velocities at 300 and 1500 K, over the harmonic spectrum of the same box at 0 K (grey). Each curve has an area of 1.

Each element's mean frequency is the first moment of its spectrum before smoothing, from 0.2 THz to a quarter above the highest harmonic mode. Broad tails count in it, so it can rise while the peaks fall. The table has it in THz, with the error from the scatter between parts of the run, and its change from the harmonic one.

| Element | Harmonic | 300 K | 600 K | 900 K | 1200 K | 1500 K |
| --- | --- | --- | --- | --- | --- | --- |
| Lu | 2.50 | 2.44 ± 0.01 (−2.3%) | 2.44 ± 0.01 (−2.3%) | 2.40 ± 0.02 (−3.8%) | 2.37 ± 0.01 (−5.3%) | 2.33 ± 0.01 (−6.6%) |
| Tl | 1.95 | 1.94 ± 0.01 (−0.8%) | 1.98 ± 0.01 (+1.2%) | 1.98 ± 0.01 (+1.4%) | 1.98 ± 0.01 (+1.2%) | 1.97 ± 0.01 (+0.6%) |
| Nb | 3.86 | 3.88 ± 0.03 (+0.4%) | 3.94 ± 0.01 (+2.1%) | 3.93 ± 0.01 (+1.9%) | 3.94 ± 0.05 (+1.9%) | 3.92 ± 0.04 (+1.6%) |

## Over the orderings

Averaged over these orderings, with their spread and their mean error in quadrature, the volume at 300 K is 26.440 ± 0.011 Å³ per atom, the volume's expansion is 40 ± 2 × 10⁻⁶/K and the heat capacity is 3.27 ± 0.06 k per atom.
